# Local structure and the atoms' vibrations: Y12ZnSn4, polymorph F2

Y12ZnSn4 is treated as an alloy, with no charges.

The phonons here are calculated in the learned interatomic potential that was used for the structure search.

Total scattering and X-ray absorption fine structure see distances between atoms, blurred by vibration. Neighbours tend to move together, so the blur is less than their separate motions would give. For two atoms joined by the unit vector d, the mean square relative displacement is σ² = d·U₁·d + d·U₂·d − 2⟨(d·u₁)(d·u₂)⟩, where U is an atom's own mean square displacement and the last term is summed over all the phonons with their phases.

Polymorph F2's values are those of ordering F2-3 (Cm, 34 atoms) alone. It stands for 100% of the weight at 300 K, which is its own and that of any other orderings that weren't calculated and are assigned to it. It is periodic, so disorder among the sites isn't included. In DFT F2-1 relaxes to the same structure as F2-3, so their shares are added. In DFT F2-2 relaxes to the same structure as F2-3, so their shares are added.

## Polymorph F2

The phonons are the learned potential's, from a supercell of 1462 atoms and a mesh of 10×8×8 wave vectors. Distances are those of its static structure, with no thermal expansion.

### Near contacts

Each row is a set of contacts that symmetry makes equal, in the first shell of its two elements. Two elements are listed if their shortest distance is within 1.25 times the larger of their nearest-neighbour distances. A shell ends at the widest gap in their distances that begins within 1.35 times the shortest. σ² is in Å². The last column is the share of the two atoms' separate motion at 300 K that their moving together removes.

| Pair | Length (Å) | In the primitive cell | σ² at 20 K | σ² at 100 K | σ² at 200 K | σ² at 300 K | σ² at 450 K | σ² at 600 K | Correlation |
| --- | --- | --- | --- | --- | --- | --- | --- | --- | --- |
| Y–Zn | 2.836 | 2 | 0.0027 | 0.0034 | 0.0055 | 0.0078 | 0.0114 | 0.0150 | 73% |
| Y–Zn | 2.838 | 2 | 0.0027 | 0.0034 | 0.0054 | 0.0076 | 0.0111 | 0.0147 | 76% |
| Y–Zn | 2.850 | 1 | 0.0026 | 0.0033 | 0.0051 | 0.0072 | 0.0105 | 0.0139 | 83% |
| Y–Zn | 2.853 | 1 | 0.0026 | 0.0033 | 0.0051 | 0.0072 | 0.0106 | 0.0140 | 72% |
| Y–Zn | 3.143 | 1 | 0.0204 | 0.0858 | 0.1701 | 0.2548 | 0.3818 | 0.5090 | 52% |
| Y–Zn | 3.144 | 1 | 0.0038 | 0.0065 | 0.0115 | 0.0169 | 0.0250 | 0.0332 | 41% |
| Y–Zn | 3.167 | 1 | 0.0038 | 0.0065 | 0.0115 | 0.0167 | 0.0248 | 0.0330 | 29% |
| Y–Zn | 3.292 | 1 | 0.0225 | 0.0932 | 0.1848 | 0.2767 | 0.4148 | 0.5529 | 25% |
| Y–Zn | 3.449 | 2 | 0.0190 | 0.0790 | 0.1565 | 0.2344 | 0.3513 | 0.4683 | 7% |
| Y–Zn | 3.474 | 1 | 0.0331 | 0.1448 | 0.2881 | 0.4317 | 0.6473 | 0.8629 | −14% |
| Y–Zn | 3.522 | 2 | 0.0183 | 0.0741 | 0.1466 | 0.2194 | 0.3289 | 0.4383 | 4% |
| Y–Zn | 3.659 | 1 | 0.0475 | 0.2197 | 0.4379 | 0.6565 | 0.9845 | 1.3126 | −31% |
| Y–Zn | 3.693 | 2 | 0.0212 | 0.0880 | 0.1744 | 0.2612 | 0.3916 | 0.5219 | −10% |
| Y–Zn | 3.799 | 2 | 0.0300 | 0.1336 | 0.2658 | 0.3982 | 0.5971 | 0.7960 | −13% |
| Y–Y | 3.152 | 2 | 0.0028 | 0.0041 | 0.0069 | 0.0100 | 0.0148 | 0.0196 | 61% |
| Y–Y | 3.164 | 2 | 0.0028 | 0.0044 | 0.0075 | 0.0109 | 0.0160 | 0.0213 | 67% |
| Y–Sn | 3.061 | 2 | 0.0021 | 0.0027 | 0.0043 | 0.0061 | 0.0089 | 0.0118 | 54% |
| Y–Sn | 3.062 | 2 | 0.0021 | 0.0027 | 0.0043 | 0.0061 | 0.0090 | 0.0119 | 57% |
| Y–Sn | 3.066 | 2 | 0.0021 | 0.0027 | 0.0044 | 0.0063 | 0.0092 | 0.0121 | 53% |
| Y–Sn | 3.076 | 2 | 0.0021 | 0.0028 | 0.0045 | 0.0065 | 0.0095 | 0.0126 | 54% |
| Y–Sn | 3.101 | 2 | 0.0022 | 0.0030 | 0.0050 | 0.0071 | 0.0105 | 0.0139 | 55% |
| Y–Sn | 3.104 | 2 | 0.0023 | 0.0031 | 0.0052 | 0.0074 | 0.0109 | 0.0145 | 53% |
| Y–Sn | 3.107 | 2 | 0.0023 | 0.0031 | 0.0052 | 0.0074 | 0.0109 | 0.0145 | 56% |
| Y–Sn | 3.113 | 2 | 0.0023 | 0.0031 | 0.0051 | 0.0074 | 0.0108 | 0.0143 | 55% |
| Y–Sn | 3.114 | 2 | 0.0023 | 0.0032 | 0.0054 | 0.0077 | 0.0113 | 0.0150 | 51% |
| Y–Sn | 3.117 | 2 | 0.0023 | 0.0031 | 0.0052 | 0.0075 | 0.0110 | 0.0146 | 53% |
| Y–Sn | 3.120 | 2 | 0.0023 | 0.0032 | 0.0052 | 0.0075 | 0.0111 | 0.0147 | 55% |
| Y–Sn | 3.125 | 2 | 0.0023 | 0.0033 | 0.0054 | 0.0078 | 0.0115 | 0.0153 | 51% |
| Y–Sn | 3.215 | 2 | 0.0026 | 0.0039 | 0.0067 | 0.0097 | 0.0143 | 0.0190 | 51% |
| Y–Sn | 3.215 | 2 | 0.0026 | 0.0039 | 0.0067 | 0.0098 | 0.0144 | 0.0191 | 49% |
| Y–Sn | 3.221 | 2 | 0.0028 | 0.0042 | 0.0074 | 0.0107 | 0.0159 | 0.0210 | 52% |
| Y–Sn | 3.222 | 2 | 0.0027 | 0.0043 | 0.0076 | 0.0110 | 0.0163 | 0.0216 | 62% |
| Y–Sn | 3.229 | 2 | 0.0027 | 0.0041 | 0.0071 | 0.0103 | 0.0152 | 0.0201 | 48% |
| Y–Sn | 3.232 | 2 | 0.0027 | 0.0041 | 0.0072 | 0.0104 | 0.0154 | 0.0205 | 46% |
| Y–Sn | 3.234 | 2 | 0.0029 | 0.0046 | 0.0081 | 0.0119 | 0.0176 | 0.0233 | 60% |
| Y–Sn | 3.245 | 2 | 0.0028 | 0.0044 | 0.0077 | 0.0113 | 0.0167 | 0.0222 | 44% |
| Y–Sn | 3.245 | 2 | 0.0028 | 0.0044 | 0.0077 | 0.0112 | 0.0166 | 0.0221 | 47% |
| Y–Sn | 3.248 | 2 | 0.0027 | 0.0042 | 0.0073 | 0.0106 | 0.0157 | 0.0209 | 43% |
| Y–Sn | 3.248 | 2 | 0.0028 | 0.0045 | 0.0079 | 0.0115 | 0.0171 | 0.0226 | 46% |
| Y–Sn | 3.255 | 2 | 0.0028 | 0.0043 | 0.0076 | 0.0110 | 0.0163 | 0.0217 | 44% |
| Y–Sn | 3.271 | 2 | 0.0028 | 0.0043 | 0.0075 | 0.0109 | 0.0161 | 0.0213 | 43% |
| Y–Sn | 3.274 | 2 | 0.0028 | 0.0043 | 0.0076 | 0.0110 | 0.0163 | 0.0217 | 44% |
| Y–Sn | 3.279 | 2 | 0.0028 | 0.0045 | 0.0079 | 0.0115 | 0.0170 | 0.0226 | 44% |
| Y–Sn | 3.280 | 2 | 0.0028 | 0.0044 | 0.0077 | 0.0112 | 0.0165 | 0.0219 | 44% |
| Y–Sn | 3.285 | 2 | 0.0030 | 0.0049 | 0.0088 | 0.0128 | 0.0191 | 0.0253 | 54% |
| Y–Sn | 3.310 | 2 | 0.0030 | 0.0049 | 0.0087 | 0.0128 | 0.0190 | 0.0252 | 53% |
| Y–Sn | 3.312 | 2 | 0.0032 | 0.0059 | 0.0107 | 0.0157 | 0.0233 | 0.0310 | 37% |
| Y–Sn | 3.313 | 2 | 0.0030 | 0.0048 | 0.0085 | 0.0125 | 0.0185 | 0.0246 | 45% |
| Y–Sn | 3.331 | 2 | 0.0032 | 0.0056 | 0.0102 | 0.0149 | 0.0222 | 0.0295 | 42% |
| Y–Sn | 3.342 | 2 | 0.0033 | 0.0059 | 0.0107 | 0.0158 | 0.0234 | 0.0311 | 36% |
| Y–Sn | 3.350 | 2 | 0.0033 | 0.0058 | 0.0105 | 0.0155 | 0.0230 | 0.0306 | 41% |
| Y–Sn | 3.353 | 2 | 0.0032 | 0.0056 | 0.0100 | 0.0146 | 0.0217 | 0.0289 | 43% |

Where a shell is narrow, a measurement sees its thermal σ² and the static variance of its lengths added together. By kind, and split at any gap of over 0.2 Å, these are:

| Pair | Contacts in the primitive cell | Mean length (Å) | Static variance (Å²) | Thermal σ² at 20 K (Å²) | At 300 K | Range of lengths (Å) | Range of σ² at 300 K |
| --- | --- | --- | --- | --- | --- | --- | --- |
| Y–Zn from 2.84 Å | 6 | 2.842 | 0.0000 | 0.0027 | 0.0075 | 2.836 to 2.853 | 0.0072 to 0.0078 |
| Y–Zn from 3.14 Å | 14 | 3.486 | 0.0494 | 0.0220 | 0.2771 | 3.143 to 3.799 | 0.0167 to 0.6565 |
| Y–Y | 4 | 3.158 | 0.0000 | 0.0028 | 0.0105 | 3.152 to 3.164 | 0.0100 to 0.0109 |
| Y–Sn | 72 | 3.213 | 0.0082 | 0.0027 | 0.0104 | 3.061 to 3.353 | 0.0061 to 0.0158 |

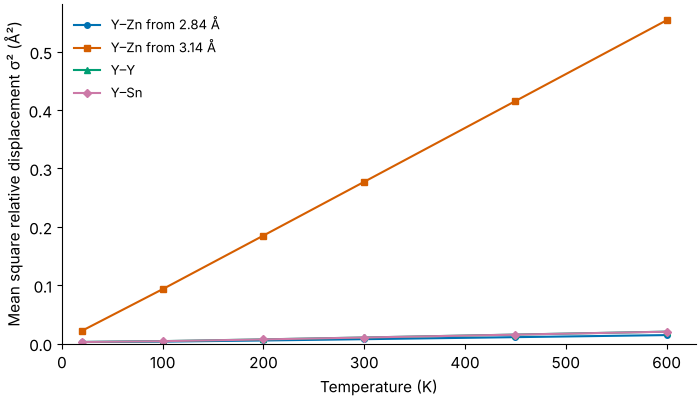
The mean σ² of each kind of near contact in F2. A stiff bond has a small value that rises slowly.

### Pair distribution

Every pair within 13.5 Å adds a Gaussian of variance σ² at its distance. With ρᵢⱼ(r) the pairs of two elements per Å and per atom, each counted from both of its atoms, ρ the atoms per Å³ and w an element's weight, G(r) = Σ wᵢ·wⱼ·ρᵢⱼ(r)/(⟨w⟩²·r) − 4πr·ρ. Here ρ = 1/28.658. For X-rays w is taken as the atomic number, and for neutrons it is the natural element's scattering length in pymatgen's table. At 300 K, in 1/Å²:

| r (Å) | X-rays | neutrons |
| --- | --- | --- |
| 1.20 | −0.53 | −0.53 |
| 1.30 | −0.57 | −0.57 |
| 1.40 | −0.61 | −0.61 |
| 1.50 | −0.66 | −0.66 |
| 1.60 | −0.70 | −0.70 |
| 1.70 | −0.74 | −0.74 |
| 1.80 | −0.79 | −0.79 |
| 1.90 | −0.83 | −0.83 |
| 2.00 | −0.87 | −0.87 |
| 2.10 | −0.91 | −0.91 |
| 2.20 | −0.95 | −0.95 |
| 2.30 | −0.99 | −0.99 |
| 2.40 | −1.03 | −1.03 |
| 2.50 | −1.07 | −1.06 |
| 2.60 | −1.10 | −1.09 |
| 2.70 | −1.03 | −1.00 |
| 2.80 | −0.81 | −0.73 |
| 2.90 | −0.67 | −0.63 |
| 3.00 | 0.55 | 0.27 |
| 3.10 | 2.73 | 2.06 |
| 3.20 | 3.41 | 2.70 |
| 3.30 | 2.94 | 2.49 |
| 3.40 | 1.65 | 1.66 |
| 3.50 | 1.03 | 1.46 |
| 3.60 | 1.39 | 2.11 |
| 3.70 | 1.30 | 2.04 |
| 3.80 | 0.46 | 1.00 |
| 3.90 | −0.38 | −0.06 |
| 4.00 | −0.71 | −0.56 |
| 4.10 | −0.56 | −0.58 |
| 4.20 | −0.48 | −0.60 |
| 4.30 | −0.60 | −0.79 |
| 4.40 | −0.79 | −0.97 |
| 4.50 | −0.80 | −0.96 |
| 4.60 | −0.70 | −0.86 |
| 4.70 | −0.97 | −1.07 |
| 4.80 | −1.41 | −1.43 |
| 4.90 | −1.50 | −1.51 |
| 5.00 | −1.20 | −1.25 |
| 5.10 | −0.77 | −0.87 |
| 5.20 | −0.47 | −0.62 |
| 5.30 | −0.46 | −0.62 |
| 5.40 | −0.64 | −0.75 |
| 5.50 | −0.61 | −0.59 |
| 5.60 | −0.12 | 0.07 |
| 5.70 | 0.63 | 1.00 |
| 5.80 | 1.53 | 1.94 |
| 5.90 | 2.40 | 2.61 |
| 6.00 | 2.71 | 2.65 |
| 6.10 | 2.20 | 1.95 |
| 6.20 | 1.34 | 0.93 |
| 6.30 | 0.49 | 0.02 |
| 6.40 | −0.16 | −0.54 |
| 6.50 | −0.49 | −0.67 |
| 6.60 | −0.60 | −0.61 |
| 6.70 | −0.67 | −0.53 |
| 6.80 | −0.61 | −0.38 |
| 6.90 | −0.51 | −0.26 |
| 7.00 | −0.45 | −0.23 |
| 7.10 | −0.08 | 0.01 |
| 7.20 | 0.53 | 0.49 |
| 7.30 | 0.55 | 0.57 |
| 7.40 | −0.06 | 0.14 |
| 7.50 | −0.53 | −0.29 |
| 7.60 | −0.54 | −0.43 |
| 7.70 | −0.43 | −0.47 |
| 7.80 | −0.55 | −0.63 |
| 7.90 | −0.80 | −0.83 |
| 8.00 | −1.07 | −1.03 |

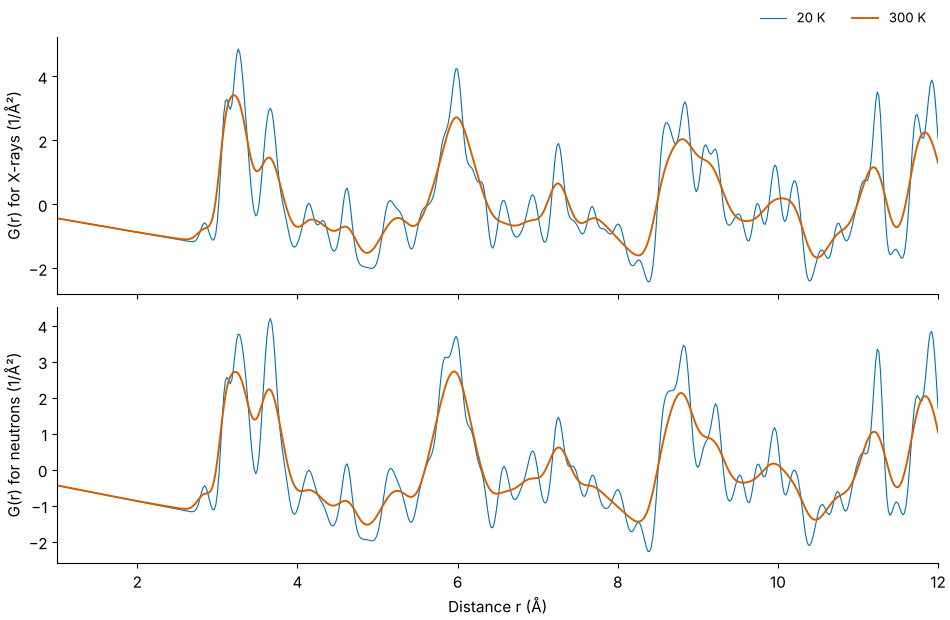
The reduced pair distribution function of F2 at 20 and 300 K, weighted for X-rays and for neutrons. The peaks' widths come from harmonic vibration alone, with no instrument's blur.

### Kinetic energies and isotopes

An atom's kinetic energy K is half of its share of every mode's energy, and its mean force constant is its mass times its mean square angular frequency. K exceeds the classical 3kT/2 by an amount that, when hot, goes as the force constant over the mass, so among one element's sites the stiffest draws the heavy isotopes most. Modes too soft to count elsewhere are given their classical energy here. For a nominal isotope one unit heavier than the element's mean mass m, whether or not it has one, ln β = (K/kT − 3/2)/(m + 1), to first order in the mass. For the first site below at 300 K that is (39.925/25.852 − 1.5)/(65.38 + 1) = 0.67×10⁻³. Between two phases at equilibrium the difference of their 1000 ln β is the vibrational part of the fractionation, per thousand. In the heaviest elements the nucleus's size matters more.

| Element | Atoms | Nearest neighbour (Å) | K at 20 K (meV) | K at 300 K | K at 600 K | Force constant (N/m) | 1000 ln β at 300 K | At 600 K |
| --- | --- | --- | --- | --- | --- | --- | --- | --- |
| Zn | 1 | 2.838 | 9.916 | 39.925 | 78.135 | 60 | 0.67 | 0.17 |
| Zn | 1 | 2.836 | 10.163 | 39.957 | 78.150 | 62 | 0.69 | 0.17 |
| Y | 1 | 2.850 | 10.936 | 39.959 | 78.150 | 84 | 0.51 | 0.13 |
| Y | 1 | 2.853 | 11.116 | 39.992 | 78.167 | 86 | 0.52 | 0.13 |
| Y | 2 | 3.061 | 12.118 | 40.197 | 78.271 | 101 | 0.61 | 0.15 |
| Y | 1 | 3.229 | 10.457 | 39.772 | 78.055 | 70 | 0.43 | 0.11 |
| Y | 1 | 3.232 | 10.357 | 39.753 | 78.046 | 69 | 0.42 | 0.11 |
| Y | 1 | 3.221 | 9.936 | 39.697 | 78.018 | 65 | 0.40 | 0.10 |
| Y | 1 | 3.143 | 10.400 | 39.770 | 78.055 | 70 | 0.43 | 0.11 |
| Y | 1 | 3.234 | 9.867 | 39.688 | 78.013 | 65 | 0.39 | 0.10 |
| Y | 1 | 3.215 | 10.525 | 39.783 | 78.061 | 71 | 0.43 | 0.11 |
| Y | 1 | 3.245 | 10.046 | 39.709 | 78.024 | 66 | 0.40 | 0.10 |
| Y | 2 | 2.838 | 10.233 | 39.774 | 78.057 | 71 | 0.43 | 0.11 |
| Y | 1 | 3.104 | 11.883 | 40.093 | 78.218 | 93 | 0.57 | 0.14 |
| Y | 1 | 3.101 | 12.147 | 40.150 | 78.246 | 98 | 0.59 | 0.15 |
| Y | 1 | 3.113 | 11.859 | 40.088 | 78.215 | 93 | 0.56 | 0.14 |
| Y | 1 | 3.107 | 12.116 | 40.142 | 78.243 | 97 | 0.59 | 0.15 |
| Y | 2 | 2.836 | 10.164 | 39.765 | 78.053 | 70 | 0.42 | 0.11 |
| Y | 2 | 3.152 | 10.203 | 39.765 | 78.052 | 70 | 0.42 | 0.11 |
| Y | 2 | 3.164 | 10.226 | 39.764 | 78.052 | 70 | 0.42 | 0.11 |
| Y | 1 | 3.215 | 10.539 | 39.787 | 78.063 | 72 | 0.43 | 0.11 |
| Sn | 2 | 3.066 | 10.554 | 39.834 | 78.087 | 100 | 0.34 | 0.09 |
| Sn | 2 | 3.062 | 10.499 | 39.822 | 78.081 | 99 | 0.34 | 0.08 |
| Sn | 2 | 3.076 | 10.536 | 39.828 | 78.084 | 100 | 0.34 | 0.09 |
| Sn | 2 | 3.061 | 10.540 | 39.829 | 78.085 | 100 | 0.34 | 0.09 |

## Limits

As a test, six supercells were drawn from the harmonic phonons' own distribution of displacements, with zero-point motion. This is the rms force that the harmonic constants miss in them, as a share of the whole, at the first of 100, 300 and 600 K where it passes 40%. The test's supercell is smaller than the phonons', and has harmonic constants of its own. A large share need not shift an element's mean frequency much.

| T (K) | All atoms of F2 | Zn | Y | Sn |
| --- | --- | --- | --- | --- |
| 100 | 26% | 59% | 24% | 14% |
| 300 | 64% | 94% | 59% | 21% |

The motion is harmonic, so the peaks are symmetric. These values have no error bar of their own. With the force constants interpolated between the supercell's own wave vectors, F2 has imaginary modes down to 0.45i THz, which are left out of any sum that meets them. At q = (−1, 0, 1) in the conventional cell's reciprocal axes, interpolation gives 0.45i THz, and a supercell that holds that wave vector gives 0.46i THz. So the structure may distort when cold, and values that hang on the lowest modes are unsure. In F2 64% of the rms force at 300 K isn't harmonic, so its values at that temperature and above are rough. For Zn in F2 59% of the rms force isn't harmonic at 100 K, so that element's motion is rough from there. The list of Y–Y contacts stops at a gap after 3.164 Å. The next, at 3.332 Å, is still a close one, so the count doesn't give the coordination number.
